# Raman spectrum: Lu3B8Sb5O24, polymorph S11

The nominal charges in Lu3B8Sb5O24 are Lu +3, B +3, Sb +3 and O -2.

## The Raman tensors

A vibration scatters light if it changes the polarisability. The modes are from r²SCAN+rVV10. Third-order perturbation theory in r²SCAN, in our DFT code, gives how a shift of each atom changes the cell's polarisability. It also gives an estimate of its own error.

It returned these slopes of the polarisability in Å², for a shift of each atom along each axis, and 0.155 Å² as its estimate of any one's error. They were then made to sum to zero over the atoms, and averaged over the symmetry.

| Atom | Shift | xx | yy | zz | yz | xz | xy |
| --- | --- | --- | --- | --- | --- | --- | --- |
| B1 | x | 2.3714 | 1.6487 | -3.2126 | -0.1626 | -1.8209 | 1.4610 |
| B1 | y | -1.8779 | -1.7500 | 2.9114 | 0.3476 | 1.1032 | -0.6663 |
| B1 | z | 3.5175 | -1.3083 | -3.1509 | -0.4071 | 0.6161 | -0.4695 |
| B2 | x | -1.3669 | 1.5405 | 2.2085 | 0.3217 | 0.0085 | -0.1576 |
| B2 | y | 3.6231 | -1.1309 | -2.8372 | -1.7638 | -0.0045 | 0.0958 |
| B2 | z | -4.5328 | 1.8537 | -1.7952 | 0.2114 | -0.3743 | -0.5043 |
| B3 | x | 0.7489 | -1.7193 | 0.4473 | 0.2402 | -0.0998 | -0.7958 |
| B3 | y | 3.3995 | 1.5220 | -3.8198 | -1.5058 | -0.7070 | 0.7678 |
| B3 | z | -5.9806 | 1.1090 | -1.8673 | 1.3553 | 0.0072 | 0.2118 |
| B4 | x | -2.1447 | 1.4603 | -4.1341 | -0.6720 | -2.1158 | 0.9831 |
| B4 | y | 0.2641 | 2.7760 | 2.8989 | 1.0998 | 0.8463 | -0.6640 |
| B4 | z | 1.7321 | -4.0313 | -0.8442 | -1.0702 | 0.8106 | -0.5513 |
| B5 | x | -1.5471 | 2.4258 | -2.0778 | -0.2071 | -1.2764 | 1.1161 |
| B5 | y | -0.1079 | 1.9017 | 1.3554 | 1.0068 | 0.8473 | -0.2742 |
| B5 | z | 3.3812 | -2.9082 | 0.9668 | -0.5830 | 1.1293 | -1.1329 |
| B6 | x | -2.3440 | 0.7530 | 1.5855 | 0.3278 | -0.1886 | 0.1378 |
| B6 | y | 5.2492 | 0.2938 | -1.4056 | -2.5215 | 0.0136 | 0.6590 |
| B6 | z | -3.4398 | 2.5294 | -2.9256 | -0.2810 | 0.0655 | -0.4691 |
| B7 | x | 1.1048 | 4.3865 | -2.3709 | -2.1032 | -1.8448 | 2.1838 |
| B7 | y | -2.5637 | -0.9444 | 1.7069 | 1.4450 | 1.1869 | -0.8840 |
| B7 | z | 1.0716 | -4.0597 | -2.7875 | -0.5614 | 0.4184 | -0.9167 |
| B8 | x | 2.0141 | -2.7005 | -1.7982 | -0.8801 | -0.1229 | 0.0208 |
| B8 | y | 3.5841 | 1.5286 | -1.9167 | -1.0900 | -0.0444 | -0.8382 |
| B8 | z | -4.6128 | 2.9644 | 1.3547 | 1.8759 | -0.8738 | 0.6469 |
| O1 | x | 3.6137 | -0.0989 | 0.1840 | 0.2803 | 2.4308 | -1.2566 |
| O1 | y | -4.1366 | -1.0088 | -1.7127 | 0.2507 | 0.1415 | -0.0938 |
| O1 | z | 5.5852 | 0.3309 | 1.3345 | -0.6842 | 0.1427 | 0.5498 |
| O2 | x | 6.0207 | 3.6112 | 2.1478 | -0.6023 | -1.3023 | 0.0294 |
| O2 | y | -3.2236 | 0.7983 | 0.1875 | 0.4353 | -0.4916 | 1.4620 |
| O2 | z | 1.9937 | -1.7981 | -1.1192 | -0.4320 | 1.3387 | -1.3295 |
| O3 | x | 2.1108 | 0.2650 | 1.3639 | -0.2209 | -0.0445 | -0.1094 |
| O3 | y | 2.7505 | 8.6605 | 2.7557 | -1.2141 | -0.8459 | 1.0534 |
| O3 | z | -2.5020 | 0.0083 | -2.4824 | 1.5209 | 0.1213 | 0.0037 |
| O4 | x | -3.5029 | -5.3939 | -1.4285 | 2.5018 | 1.1086 | -1.9148 |
| O4 | y | 0.5078 | 0.3446 | 0.3826 | 1.4380 | 0.3874 | -0.4206 |
| O4 | z | 1.3985 | 3.9191 | 0.5148 | 0.3070 | -0.4065 | 1.6521 |
| O5 | x | 7.7988 | 3.3441 | 3.0364 | -2.2540 | 0.9824 | -1.4961 |
| O5 | y | -2.3140 | -2.6891 | -2.2934 | 0.6285 | -1.5728 | 3.2807 |
| O5 | z | -2.3726 | -0.9645 | 1.5629 | -0.4450 | 0.7981 | -0.5355 |
| O6 | x | -2.0433 | -1.6363 | -1.7488 | 0.8933 | 0.3886 | -1.0845 |
| O6 | y | -2.9403 | -7.9030 | -2.7847 | 0.3229 | 1.6981 | -1.7169 |
| O6 | z | 1.0519 | -1.1225 | 0.9191 | -0.9089 | -0.9489 | 0.3924 |
| O7 | x | 2.7273 | 1.4344 | 3.9115 | -0.1618 | 1.0141 | -0.1445 |
| O7 | y | -1.3538 | -1.6585 | -2.7119 | -0.9501 | -1.2317 | 0.5191 |
| O7 | z | 0.4578 | -0.6968 | 0.5848 | -1.2014 | 1.2058 | -0.8348 |
| O8 | x | 0.9225 | 0.9479 | 1.6158 | 1.2539 | -2.9264 | -0.4504 |
| O8 | y | -0.6677 | -0.5466 | 1.2979 | -0.3308 | -0.0070 | -0.1123 |
| O8 | z | -3.3256 | -3.1887 | -8.5562 | -2.9887 | 0.8042 | 2.1395 |
| O9 | x | 0.2055 | 0.1666 | -1.8444 | -0.1476 | -0.2503 | 0.6253 |
| O9 | y | 1.3345 | 3.2481 | 3.7677 | 1.0770 | -0.0019 | 0.1843 |
| O9 | z | 0.5668 | 1.4393 | 1.2254 | 1.1172 | -1.1229 | -0.2940 |
| O10 | x | -0.8444 | -2.2401 | -1.0777 | -0.7708 | 0.1597 | 1.7925 |
| O10 | y | 3.0123 | 7.8682 | 2.6463 | 2.2767 | -0.4294 | -1.2441 |
| O10 | z | 0.5805 | -0.4647 | 0.7526 | 1.3444 | 0.0699 | -0.1658 |
| O11 | x | -1.7910 | -0.8812 | -0.1700 | 0.2180 | -0.1158 | -0.0040 |
| O11 | y | 1.8693 | 0.7504 | -0.9719 | -1.3191 | 0.5577 | 0.0482 |
| O11 | z | -3.4852 | -2.4859 | -9.4086 | 0.0329 | -1.8301 | 1.0655 |
| O12 | x | 8.8639 | 1.2519 | 2.5191 | 0.1553 | 1.5783 | -1.5202 |
| O12 | y | 0.4737 | -1.2407 | -1.0025 | 0.4381 | -0.9109 | 0.3960 |
| O12 | z | 0.5431 | 1.6811 | 1.5453 | -0.2709 | 1.1014 | -1.0046 |
| O13 | x | 0.4669 | -0.3524 | -0.8216 | 0.1201 | 1.0416 | -0.9837 |
| O13 | y | -4.5244 | 0.1186 | -0.1664 | 0.4863 | -0.0415 | 0.0274 |
| O13 | z | 5.7716 | 0.3074 | 0.4944 | -0.4377 | 0.3795 | -0.1178 |
| O14 | x | -3.3211 | 0.1496 | 0.1272 | -0.0698 | 2.6924 | -1.8909 |
| O14 | y | -5.2217 | -1.2819 | -0.4897 | 0.5899 | 0.6527 | -0.7559 |
| O14 | z | 5.2918 | 1.1159 | 0.3950 | -0.7989 | 0.2280 | 0.1615 |
| O15 | x | -2.3392 | -1.7592 | -1.0912 | 1.0164 | 0.3413 | -0.6097 |
| O15 | y | -0.3715 | 1.2670 | -0.3743 | 1.0995 | 0.9969 | -0.0654 |
| O15 | z | 0.2516 | 2.5007 | 1.5261 | -0.2079 | -0.3930 | 1.0114 |
| O16 | x | 1.7777 | -0.3231 | 1.3494 | -0.1779 | 0.3152 | -0.1640 |
| O16 | y | 2.3083 | 6.9620 | 1.9646 | -1.2079 | -0.6975 | 0.4493 |
| O16 | z | -2.3033 | -0.5333 | -2.8237 | 1.5048 | 0.0916 | -0.4118 |
| O17 | x | -0.4311 | -0.8756 | 0.2596 | 0.3490 | 0.1074 | -0.2194 |
| O17 | y | 0.8334 | 0.1534 | -1.7088 | -2.4608 | -0.0554 | 0.1207 |
| O17 | z | -3.3554 | -2.6851 | -8.5233 | -0.1839 | -1.7086 | 0.9009 |
| O18 | x | 0.9282 | 1.9604 | 2.9690 | 0.8762 | -1.7048 | -0.4588 |
| O18 | y | -0.3570 | -0.8844 | 0.1286 | -1.3284 | 0.7321 | 0.7445 |
| O18 | z | -2.9345 | -3.6783 | -6.1043 | -2.7396 | 2.0586 | 1.3057 |
| O19 | x | -8.8169 | -3.0609 | -1.4835 | 0.3106 | 1.4904 | -1.4297 |
| O19 | y | -0.5443 | -1.3249 | -1.2971 | -0.0390 | 0.7428 | -0.7400 |
| O19 | z | -1.1723 | 0.7407 | 1.0360 | -0.6574 | -0.8427 | 0.8638 |
| O20 | x | -0.0506 | -2.5458 | -1.0913 | -0.8161 | -0.1023 | 2.0215 |
| O20 | y | 3.0353 | 7.7652 | 3.4832 | 2.8093 | -1.2934 | -1.8749 |
| O20 | z | -0.8565 | -1.0887 | 0.2817 | 1.6739 | 0.1364 | -0.2468 |
| O21 | x | 3.6400 | 1.1699 | 2.8364 | -0.6288 | 0.9397 | -0.6084 |
| O21 | y | -1.6026 | -1.8059 | -2.2681 | -0.2349 | -0.8317 | 0.0837 |
| O21 | z | 0.5038 | 0.3470 | 0.7829 | -0.9335 | 0.4528 | -0.6070 |
| O22 | x | 0.3953 | 2.3780 | 0.6423 | -0.2928 | -0.3481 | 0.0909 |
| O22 | y | -0.5997 | -2.7479 | -1.7922 | -1.6117 | 0.1132 | 1.5725 |
| O22 | z | -1.3330 | -3.8739 | -2.6565 | -0.8889 | 0.2431 | -0.4275 |
| O23 | x | 0.8944 | 0.9650 | -0.7603 | 0.3333 | -0.2265 | 0.1808 |
| O23 | y | -0.6761 | -0.5091 | -0.5891 | -0.6745 | 0.8021 | 0.1085 |
| O23 | z | -1.2923 | -3.8079 | -7.3293 | -3.3383 | 0.5146 | 0.4441 |
| O24 | x | 6.2081 | 0.1481 | 0.8014 | 0.5082 | 0.4890 | -0.3428 |
| O24 | y | 1.5719 | -0.6721 | 0.6075 | 0.5293 | -0.3565 | 0.1857 |
| O24 | z | -1.2113 | 0.8077 | -0.0191 | -0.1631 | 0.4416 | -0.0994 |
| Sb1 | x | -4.7827 | 0.2417 | 2.6660 | 1.6471 | 5.0541 | -3.7901 |
| Sb1 | y | -7.2861 | -14.5290 | -5.4238 | -1.7100 | 0.7514 | 0.2443 |
| Sb1 | z | 6.7749 | 2.2977 | 10.0308 | -2.8338 | 2.1164 | 0.8708 |
| Sb2 | x | -13.9580 | -8.1485 | -6.4897 | 0.5686 | -1.1173 | 0.9643 |
| Sb2 | y | 0.7249 | -3.0764 | 1.7799 | 3.6217 | -0.3471 | -3.7833 |
| Sb2 | z | 0.2812 | 7.1938 | 9.0578 | 3.4130 | -4.8268 | 0.2510 |
| Sb3 | x | -9.0723 | -0.0416 | -3.6106 | -0.0101 | -2.4984 | 6.2831 |
| Sb3 | y | 9.2312 | 12.3623 | 8.8161 | 0.1951 | -1.4624 | 0.5614 |
| Sb3 | z | -2.8594 | 0.4023 | 5.3143 | 5.9394 | -2.0091 | -1.0325 |
| Sb4 | x | -9.9760 | -5.5436 | -4.0785 | 0.7854 | 0.8936 | -0.7758 |
| Sb4 | y | 0.1550 | -4.3617 | 1.9825 | 3.8592 | 0.9096 | -2.4114 |
| Sb4 | z | 3.0436 | 7.6667 | 13.3040 | 3.8102 | -2.6563 | -0.1883 |
| Sb5 | x | 14.8827 | 7.2147 | 8.1856 | -0.4145 | -0.9594 | 0.9741 |
| Sb5 | y | -0.6193 | -10.9706 | -4.7455 | -3.2561 | -1.0292 | 4.3273 |
| Sb5 | z | 0.2654 | -0.2442 | 7.9855 | -1.0859 | 3.3611 | -1.6189 |
| Lu1 | x | -2.1326 | -0.7986 | -0.0928 | -2.2531 | -0.3563 | 0.6369 |
| Lu1 | y | -1.2572 | 2.5652 | 0.7842 | -0.9445 | -0.0488 | -0.2424 |
| Lu1 | z | 0.7934 | -0.2298 | 0.3923 | -0.4913 | -0.1731 | 0.3640 |
| Lu2 | x | 0.4736 | 0.6408 | 0.8121 | -1.4316 | -0.3887 | 0.2488 |
| Lu2 | y | -0.5943 | -0.5039 | 0.3770 | -0.1213 | 0.0829 | -0.6449 |
| Lu2 | z | 0.9625 | 0.2426 | 1.0608 | 0.5540 | -0.6878 | -0.0361 |
| Lu3 | x | 2.2953 | 0.0154 | -0.2861 | 1.5701 | -1.2256 | 0.4571 |
| Lu3 | y | -1.0881 | 0.6539 | 0.4774 | 0.3277 | -0.1551 | 0.5411 |
| Lu3 | z | 1.7497 | -0.2876 | -0.0291 | -0.0662 | 0.2008 | 0.1591 |

Summing over the atoms with a mode's eigenvector, over the roots of the masses, gives its Raman tensor, in Å²/√amu. A degenerate mode has one for each partner.

| cm⁻¹ | Symmetry | xx | yy | zz | yz | xz | xy |
| --- | --- | --- | --- | --- | --- | --- | --- |
| 47.5 | A | 0.050 | 0.050 | 0.156 | 0.011 | -0.030 | 0.086 |
| 63.4 | A | -0.034 | -0.304 | -0.094 | 0.131 | 0.049 | -0.219 |
| 68.5 | A | 0.073 | -0.134 | -0.115 | 0.006 | 0.128 | -0.113 |
| 75.7 | A | -0.349 | -0.136 | 0.131 | 0.103 | -0.080 | -0.123 |
| 81.0 | A | -0.510 | 0.013 | 0.002 | 0.058 | 0.030 | -0.118 |
| 85.3 | A | 0.041 | 0.292 | 0.130 | -0.048 | 0.051 | 0.062 |
| 88.8 | A | -0.071 | 0.010 | -0.105 | -0.065 | 0.050 | 0.007 |
| 95.9 | A | -0.014 | 0.364 | 0.056 | -0.026 | -0.083 | 0.073 |
| 102.0 | A | -0.160 | -0.377 | 0.125 | 0.015 | -0.008 | -0.046 |
| 106.6 | A | -0.279 | -0.082 | 0.020 | 0.126 | -0.051 | 0.031 |
| 109.0 | A | -0.046 | 0.291 | 0.361 | -0.013 | 0.072 | -0.044 |
| 112.8 | A | -0.373 | -0.309 | -0.315 | 0.026 | -0.225 | 0.058 |
| 116.7 | A | -0.622 | -0.427 | -0.308 | 0.018 | -0.113 | 0.012 |
| 119.6 | A | 0.122 | 0.354 | 0.253 | 0.246 | -0.219 | -0.104 |
| 126.8 | A | 0.818 | 0.415 | 0.465 | -0.079 | 0.028 | 0.118 |
| 129.9 | A | -0.699 | -0.309 | -0.190 | 0.285 | 0.027 | -0.490 |
| 131.3 | A | 0.275 | -0.194 | 0.011 | -0.119 | -0.070 | 0.134 |
| 136.1 | A | 0.184 | 0.255 | 0.221 | 0.275 | -0.234 | 0.072 |
| 145.4 | A | 0.095 | 0.196 | 0.074 | 0.085 | 0.108 | -0.223 |
| 151.4 | A | -0.172 | -0.365 | -0.279 | -0.071 | -0.309 | 0.266 |
| 155.2 | A | 0.145 | 0.454 | 0.281 | 0.115 | -0.074 | 0.030 |
| 160.9 | A | -0.404 | -0.439 | -0.112 | -0.077 | -0.099 | 0.121 |
| 164.9 | A | -0.108 | -0.171 | 0.034 | -0.108 | 0.177 | 0.038 |
| 165.6 | A | 0.009 | 0.249 | 0.290 | 0.264 | 0.063 | 0.013 |
| 170.5 | A | -0.285 | -0.359 | -0.072 | -0.185 | 0.204 | 0.080 |
| 176.2 | A | -0.403 | -0.106 | 0.076 | -0.156 | 0.283 | -0.132 |
| 179.7 | A | -0.013 | -0.360 | -0.235 | -0.129 | 0.443 | -0.060 |
| 182.8 | A | -0.052 | 0.028 | 0.040 | 0.076 | 0.093 | 0.150 |
| 186.8 | A | 0.218 | -0.120 | -0.408 | -0.136 | 0.201 | 0.096 |
| 190.1 | A | -0.275 | 0.159 | 0.199 | 0.120 | -0.169 | 0.238 |
| 194.5 | A | -0.318 | -0.313 | -0.138 | -0.221 | -0.023 | 0.108 |
| 198.8 | A | 0.545 | -0.288 | -0.118 | 0.113 | 0.163 | -0.364 |
| 204.8 | A | -0.339 | 0.351 | 0.372 | 0.280 | -0.595 | 0.558 |
| 206.5 | A | 0.236 | 0.214 | 0.159 | -0.212 | 0.198 | -0.212 |
| 211.1 | A | 0.457 | -0.133 | 0.056 | -0.098 | 0.007 | 0.298 |
| 213.2 | A | -0.011 | -0.077 | 0.215 | 0.132 | 0.000 | -0.094 |
| 216.6 | A | -0.372 | -0.324 | -0.117 | 0.332 | 0.338 | -0.046 |
| 225.6 | A | 0.224 | 0.189 | 0.080 | 0.035 | -0.235 | -0.126 |
| 231.3 | A | 0.833 | 0.599 | 0.439 | 0.002 | 0.044 | -0.073 |
| 232.6 | A | -0.486 | -0.208 | -0.105 | 0.250 | 0.309 | 0.018 |
| 239.0 | A | -0.903 | -0.404 | -0.383 | 0.096 | 0.052 | -0.153 |
| 243.2 | A | 0.243 | -0.152 | -0.326 | 0.171 | -0.170 | 0.170 |
| 247.7 | A | 0.755 | 0.278 | 0.358 | -0.051 | -0.364 | 0.139 |
| 253.3 | A | -0.329 | -0.704 | 0.655 | 0.565 | 0.398 | -0.615 |
| 257.0 | A | 0.234 | 0.421 | 0.866 | 0.143 | -0.125 | -0.117 |
| 259.4 | A | -0.088 | 0.560 | 0.233 | 0.082 | -0.028 | -0.143 |
| 268.7 | A | -0.215 | -0.308 | -0.017 | 0.004 | -0.312 | 0.119 |
| 273.0 | A | -0.715 | -0.500 | -0.529 | 0.055 | -0.148 | 0.243 |
| 279.0 | A | 0.253 | 0.036 | 0.272 | -0.025 | -0.325 | 0.300 |
| 284.1 | A | -1.212 | -0.518 | -0.537 | 0.146 | 0.494 | -0.508 |
| 289.6 | A | 1.132 | 0.290 | 0.194 | -0.423 | 0.323 | -0.120 |
| 302.3 | A | -0.314 | -0.052 | -0.562 | 0.080 | -0.302 | 0.380 |
| 305.6 | A | 0.920 | -0.135 | -0.010 | 0.421 | -0.071 | -0.127 |
| 315.6 | A | -0.407 | -0.081 | 0.187 | 0.170 | 0.162 | -0.049 |
| 335.6 | A | 0.669 | 0.048 | 1.281 | 0.224 | -0.349 | -0.211 |
| 335.9 | A | -0.239 | -0.293 | 0.371 | -0.128 | -0.005 | 0.062 |
| 338.3 | A | 0.295 | 1.588 | 0.922 | 0.289 | -0.076 | -0.153 |
| 344.0 | A | -0.950 | 0.056 | 0.148 | 0.402 | 0.037 | 0.038 |
| 360.1 | A | 0.295 | 0.208 | 0.962 | 0.376 | 0.244 | -0.319 |
| 362.8 | A | 0.290 | -1.146 | -0.057 | -0.372 | 0.347 | -0.053 |
| 369.2 | A | -0.908 | -0.157 | 0.012 | 0.536 | 0.208 | -0.308 |
| 390.4 | A | 0.160 | 1.014 | -0.752 | -0.252 | -0.233 | 0.192 |
| 401.8 | A | 0.502 | 1.137 | 1.261 | 0.690 | -0.512 | -0.482 |
| 406.0 | A | -0.051 | -0.475 | -1.313 | -0.437 | 0.081 | -0.192 |
| 431.0 | A | -1.131 | -1.765 | -0.618 | -0.190 | 0.266 | 0.378 |
| 445.4 | A | -0.575 | -0.627 | 0.892 | 0.221 | 0.012 | 0.332 |
| 451.1 | A | -2.796 | -1.860 | -1.898 | -0.158 | -0.136 | 0.184 |
| 466.0 | A | -1.434 | -1.756 | -1.568 | -0.151 | 0.291 | -0.208 |
| 497.4 | A | -0.825 | -0.150 | 0.494 | 0.171 | 0.142 | 0.111 |
| 546.7 | A | 0.979 | 0.681 | 0.750 | -0.083 | -0.198 | -0.235 |
| 561.4 | A | -0.539 | -0.747 | -0.664 | 0.176 | 0.043 | 0.007 |
| 563.7 | A | 0.024 | -0.055 | 0.024 | 0.181 | 0.017 | -0.039 |
| 568.2 | A | 0.519 | 0.671 | 0.564 | -0.097 | -0.170 | 0.131 |
| 580.7 | A | 0.266 | 0.947 | 0.332 | -0.169 | -0.026 | 0.098 |
| 585.5 | A | 0.358 | 0.401 | 0.029 | -0.139 | 0.266 | 0.038 |
| 586.4 | A | 0.929 | 0.479 | 0.951 | -0.198 | -0.141 | 0.113 |
| 594.5 | A | 0.733 | 0.490 | 1.041 | 0.152 | 0.076 | -0.029 |
| 648.8 | A | -0.349 | -1.453 | -1.972 | 0.193 | -0.109 | 0.233 |
| 656.2 | A | 1.073 | -0.250 | 1.272 | 0.947 | 0.334 | -0.763 |
| 660.0 | A | -0.206 | 0.404 | -0.193 | 0.350 | -0.439 | 0.200 |
| 662.3 | A | -0.617 | -0.095 | 0.729 | -0.492 | 0.461 | -0.003 |
| 669.6 | A | -1.771 | -1.378 | -1.086 | 0.293 | -0.605 | 0.400 |
| 670.2 | A | 0.557 | -0.789 | -0.021 | -0.354 | 0.187 | 0.046 |
| 679.6 | A | -0.802 | 0.070 | -0.225 | 0.277 | 0.095 | 0.045 |
| 687.9 | A | 0.250 | -0.292 | -0.662 | 0.155 | 0.107 | -0.073 |
| 695.2 | A | -0.148 | -0.182 | 0.166 | 0.160 | -0.089 | -0.144 |
| 702.7 | A | 0.614 | 0.140 | 0.369 | -0.140 | 0.099 | -0.055 |
| 706.1 | A | -0.279 | -0.042 | 0.701 | 0.478 | -0.161 | -0.323 |
| 711.7 | A | 0.324 | 0.723 | 0.842 | 0.432 | -0.250 | -0.064 |
| 714.5 | A | 0.049 | 0.322 | 0.292 | 0.205 | 0.141 | -0.140 |
| 723.6 | A | -1.127 | -1.618 | -1.284 | -0.466 | 0.281 | 0.194 |
| 725.3 | A | 0.125 | 0.884 | 0.506 | 0.407 | 0.046 | -0.383 |
| 732.6 | A | -0.455 | -0.886 | -0.553 | -0.073 | 0.205 | 0.036 |
| 925.4 | A | 0.207 | 0.344 | 0.500 | -0.271 | 0.054 | -0.162 |
| 930.2 | A | -0.409 | -0.258 | -0.212 | -0.024 | -0.143 | 0.062 |
| 933.7 | A | 0.481 | 0.398 | -0.286 | -0.202 | 0.064 | 0.274 |
| 936.9 | A | -0.740 | -0.064 | -0.439 | 0.307 | -0.124 | 0.180 |
| 937.9 | A | -0.305 | -0.210 | -0.511 | 0.139 | -0.327 | 0.386 |
| 943.2 | A | -0.282 | -0.214 | 0.218 | -0.222 | 0.001 | 0.023 |
| 956.4 | A | -0.449 | 0.460 | 0.323 | 0.677 | -0.239 | -0.158 |
| 973.4 | A | 0.163 | -0.181 | 0.034 | -0.146 | 0.473 | -0.219 |
| 1125.2 | A | 1.423 | -1.838 | -0.078 | -0.483 | 0.197 | -0.208 |
| 1154.4 | A | 1.232 | 0.744 | -1.789 | -0.401 | -0.396 | 0.409 |
| 1162.4 | A | 0.520 | 0.453 | 0.730 | 0.286 | -0.013 | 0.117 |
| 1174.3 | A | -0.468 | -0.621 | -0.424 | -0.078 | -0.152 | -0.021 |
| 1191.6 | A | 0.666 | -0.972 | 1.543 | 0.484 | 0.121 | 0.030 |
| 1201.8 | A | 1.573 | -0.077 | -1.265 | -0.195 | -0.264 | 0.113 |
| 1223.2 | A | 1.646 | -0.420 | 0.472 | -0.478 | 0.277 | -0.431 |
| 1243.3 | A | 1.258 | 0.412 | -0.366 | 0.053 | -0.163 | -0.204 |
| 1316.0 | A | -0.166 | 0.606 | -0.894 | -0.515 | -0.741 | 0.681 |
| 1323.8 | A | 1.590 | -0.751 | 0.156 | -0.416 | 0.411 | -0.159 |
| 1333.9 | A | -2.589 | 0.667 | 0.230 | 0.784 | -0.341 | 0.033 |
| 1354.1 | A | 0.660 | 0.707 | -1.650 | -0.873 | -0.864 | 0.791 |
| 1366.2 | A | -2.598 | -0.393 | -0.694 | 0.265 | 0.001 | -0.167 |
| 1379.1 | A | 0.603 | -0.483 | 0.277 | 0.054 | -0.065 | -0.224 |
| 1394.3 | A | -0.228 | -3.038 | -1.885 | -0.246 | 0.291 | -0.442 |
| 1429.3 | A | -1.739 | 0.202 | -0.254 | 0.420 | 0.072 | -0.326 |

## The lines of a powder

A powder sees only a tensor's mean a and its anisotropy γ, summed in squares over any partners. The activity, here for each primitive cell, is 45a² + 7γ², and the depolarisation ratio is 3γ²/(45a² + 4γ²), which is 0.75 unless the mode keeps the whole symmetry. For the strongest line, at 451 cm⁻¹ (A), a² = 4.7731 and γ² = 1.0740 Å⁴/amu, so 45a² + 7γ² = 222.31. A line's area is the activity times (ν₀ − ν)⁴ (n + 1)/ν, where ν₀ is the laser's 18,797 cm⁻¹ and n is the mode's occupation, here 0.130 at 300 K. These modes include polar ones. Light that is sent straight back makes a wave along its own path, whose field mixes those modes and moves some of their scattering to other frequencies. So the waves were found for 300 directions, and each one's scattering was shared among the modes that it is made of, with a weight of 1/(1 + (Δ/15 cm⁻¹)⁴) for its distance Δ from each. That usually lowers a polar line's activity, and mixing can raise it. The depolarisation ratios are those of the plain tensors. For this line the activity that is seen becomes 178.16. As the share of the light that is sent straight back, this line's is 62.1 × 10⁻⁹ per cm and steradian.

| cm⁻¹ | Symmetry | a² | γ² | Activity (Å⁴/amu) | Activity seen | Depolarisation | Area (strongest = 100) | Kinetic energy and motion |
| --- | --- | --- | --- | --- | --- | --- | --- | --- |
| 47.5 | A | 0.0073 | 0.0362 | 0.582 | 0.636 | 0.23 | 16.1 | Lu 40%, Sb 29%, O 28% |
| 63.4 | A | 0.0207 | 0.262 | 2.77 | 2.54 | 0.40 | 37.2 | Lu 39%, Sb 36%, O 22% |
| 68.5 | A | 0.0035 | 0.127 | 1.04 | 0.957 | 0.57 | 12.1 | Sb 59%, O 22%, Lu 17% |
| 75.7 | A | 0.0139 | 0.270 | 2.51 | 2.37 | 0.47 | 24.9 | Lu 42%, Sb 42% |
| 81.0 | A | 0.0272 | 0.322 | 3.48 | 3.51 | 0.38 | 32.7 | Sb 53%, Lu 27%, O 17% |
| 85.3 | A | 0.0238 | 0.0749 | 1.60 | 1.56 | 0.16 | 13.3 | Sb 58%, Lu 27% |
| 88.8 | A | 0.0031 | 0.0307 | 0.355 | 0.409 | 0.35 | 3.2 | Lu 49%, Sb 26%, O 21% |
| 95.9 | A | 0.0183 | 0.160 | 1.94 | 1.92 | 0.33 | 13.1 | Sb 47%, Lu 28%, O 21% |
| 102.0 | A | 0.0188 | 0.197 | 2.23 | 2.15 | 0.36 | 13.1 | Sb 42%, Lu 28%, O 26% |
| 106.6 | A | 0.0129 | 0.127 | 1.47 | 1.41 | 0.35 | 8.0 | Sb 45%, Lu 27%, O 25% |
| 109.0 | A | 0.0409 | 0.164 | 2.98 | 2.76 | 0.20 | 15.0 | Sb 44%, O 28%, Lu 26% |
| 112.8 | A | 0.110 | 0.167 | 6.13 | 4.92 | 0.09 | 25.2 | Sb 43%, Lu 31%, O 23% |
| 116.7 | A | 0.205 | 0.115 | 10.0 | 10.6 | 0.04 | 51.2 | Sb 44%, Lu 28%, O 25% |
| 119.6 | A | 0.0591 | 0.398 | 5.45 | 4.71 | 0.28 | 21.7 | Sb 53%, Lu 24%, O 20% |
| 126.8 | A | 0.320 | 0.208 | 15.9 | 13.6 | 0.04 | 56.6 | Lu 55%, Sb 24%, O 19% |
| 129.9 | A | 0.159 | 1.18 | 15.4 | 16.2 | 0.30 | 64.6 | Sb 42%, O 41% |
| 131.3 | A | 0.0009 | 0.278 | 1.99 | 5.04 | 0.72 | 19.7 | Sb 41%, O 28%, Lu 28% |
| 136.1 | A | 0.0482 | 0.410 | 5.04 | 4.53 | 0.32 | 16.6 | Sb 46%, O 32%, Lu 18% |
| 145.4 | A | 0.0149 | 0.218 | 2.20 | 2.39 | 0.42 | 7.8 | O 39%, Sb 36%, Lu 21% |
| 151.4 | A | 0.0740 | 0.541 | 7.12 | 7.82 | 0.30 | 23.9 | O 59%, Sb 30% |
| 155.2 | A | 0.0860 | 0.130 | 4.78 | 4.51 | 0.09 | 13.2 | Sb 44%, O 34%, Lu 20% |
| 160.9 | A | 0.101 | 0.188 | 5.88 | 4.90 | 0.11 | 13.5 | O 64%, Sb 20% |
| 164.9 | A | 0.0067 | 0.166 | 1.46 | 2.17 | 0.52 | 5.7 | O 45%, Sb 35% |
| 165.6 | A | 0.0334 | 0.290 | 3.53 | 3.73 | 0.33 | 9.8 | O 65% |
| 170.5 | A | 0.0571 | 0.314 | 4.76 | 3.79 | 0.25 | 9.5 | O 56%, Sb 32% |
| 176.2 | A | 0.0208 | 0.540 | 4.72 | 6.60 | 0.52 | 15.6 | O 59%, Sb 24% |
| 179.7 | A | 0.0411 | 0.741 | 7.04 | 5.47 | 0.46 | 12.5 | O 48%, Sb 35% |
| 182.8 | A | 0 | 0.118 | 0.830 | 1.02 | 0.75 | 2.3 | O 80% |
| 186.8 | A | 0.0107 | 0.499 | 3.97 | 3.26 | 0.60 | 7.0 | O 57%, Sb 23% |
| 190.1 | A | 0.0008 | 0.506 | 3.58 | 4.13 | 0.74 | 8.6 | O 65%, Sb 20% |
| 194.5 | A | 0.0657 | 0.215 | 4.46 | 5.94 | 0.17 | 11.9 | O 75% |
| 198.8 | A | 0.0021 | 1.10 | 7.76 | 6.69 | 0.73 | 13.0 | O 77% |
| 204.8 | A | 0.0164 | 2.72 | 19.8 | 13.0 | 0.70 | 24.0 | O 82% |
| 206.5 | A | 0.0412 | 0.391 | 4.59 | 8.54 | 0.34 | 15.5 | O 77% |
| 211.1 | A | 0.0160 | 0.568 | 4.70 | 5.61 | 0.57 | 9.9 | O 81% |
| 213.2 | A | 0.0018 | 0.149 | 1.13 | 2.39 | 0.66 | 4.1 | O 82% |
| 216.6 | A | 0.0734 | 0.735 | 8.45 | 7.46 | 0.35 | 12.6 | O 75% |
| 225.6 | A | 0.0270 | 0.234 | 2.85 | 3.44 | 0.33 | 5.4 | O 72% |
| 231.3 | A | 0.389 | 0.140 | 18.5 | 15.9 | 0.02 | 24.1 | O 80% |
| 232.6 | A | 0.0710 | 0.590 | 7.33 | 7.06 | 0.32 | 10.6 | O 84% |
| 239.0 | A | 0.318 | 0.366 | 16.9 | 15.4 | 0.07 | 22.2 | O 81% |
| 243.2 | A | 0.0061 | 0.517 | 3.89 | 5.71 | 0.66 | 8.0 | O 85% |
| 247.7 | A | 0.215 | 0.658 | 14.3 | 18.2 | 0.16 | 24.7 | O 83% |
| 253.3 | A | 0.0158 | 4.05 | 29.0 | 10.7 | 0.72 | 14.1 | O 76% |
| 257.0 | A | 0.257 | 0.465 | 14.8 | 12.8 | 0.10 | 16.4 | O 82% |
| 259.4 | A | 0.0552 | 0.399 | 5.28 | 8.12 | 0.29 | 10.3 | O 81% |
| 268.7 | A | 0.0324 | 0.401 | 4.27 | 7.78 | 0.39 | 9.3 | O 86% |
| 273.0 | A | 0.338 | 0.293 | 17.3 | 15.3 | 0.05 | 17.9 | O 84%; turns BO₃ groups |
| 279.0 | A | 0.0349 | 0.640 | 6.05 | 6.49 | 0.46 | 7.3 | O 84%; turns BO₃ groups |
| 284.1 | A | 0.571 | 2.04 | 40.0 | 37.1 | 0.18 | 40.8 | O 84%; turns BO₃ groups |
| 289.6 | A | 0.290 | 1.69 | 24.9 | 20.9 | 0.26 | 22.4 | O 85% |
| 302.3 | A | 0.0956 | 0.922 | 10.8 | 9.25 | 0.35 | 9.3 | O 82% |
| 305.6 | A | 0.0666 | 1.59 | 14.1 | 13.8 | 0.51 | 13.6 | O 85%; turns BO₃ groups |
| 315.6 | A | 0.0101 | 0.439 | 3.53 | 6.55 | 0.60 | 6.1 | O 90%; turns BO₃ groups |
| 335.6 | A | 0.443 | 1.79 | 32.5 | 17.5 | 0.20 | 14.9 | O 81% |
| 335.9 | A | 0.0029 | 0.469 | 3.41 | 10.1 | 0.70 | 8.7 | O 86%; turns BO₃ groups |
| 338.3 | A | 0.874 | 1.59 | 50.5 | 41.1 | 0.10 | 34.7 | O 83% |
| 344.0 | A | 0.0619 | 1.61 | 14.0 | 14.4 | 0.52 | 11.9 | O 81% |
| 360.1 | A | 0.238 | 1.42 | 20.7 | 17.5 | 0.26 | 13.5 | O 85%; turns BO₃ groups |
| 362.8 | A | 0.0927 | 2.47 | 21.5 | 20.1 | 0.53 | 15.3 | O 82% |
| 369.2 | A | 0.123 | 2.00 | 19.5 | 20.1 | 0.44 | 15.0 | O 80% |
| 390.4 | A | 0.0197 | 2.80 | 20.5 | 15.7 | 0.69 | 10.8 | O 85% |
| 401.8 | A | 0.935 | 3.41 | 65.9 | 54.6 | 0.18 | 36.0 | O 78% |
| 406.0 | A | 0.376 | 1.94 | 30.5 | 29.1 | 0.24 | 18.9 | O 83% |
| 431.0 | A | 1.37 | 1.74 | 73.9 | 61.6 | 0.08 | 36.8 | O 80%; stretches Sb–O |
| 445.4 | A | 0.0106 | 2.71 | 19.4 | 49.8 | 0.72 | 28.5 | O 81%; stretches Sb–O |
| 451.1 | A | 4.77 | 1.07 | 222 | 178 | 0.01 | 100.0 | O 77%, B 16% |
| 466.0 | A | 2.52 | 0.531 | 117 | 105 | 0.01 | 56.2 | O 76%, B 16% |
| 497.4 | A | 0.0257 | 1.49 | 11.6 | 10.6 | 0.63 | 5.2 | O 79%; stretches Sb–O |
| 546.7 | A | 0.645 | 0.377 | 31.7 | 32.0 | 0.04 | 13.9 | O 91%; bends BO₃ groups |
| 561.4 | A | 0.423 | 0.132 | 19.9 | 20.7 | 0.02 | 8.6 | O 90%; bends BO₃ groups |
| 563.7 | A | 0 | 0.110 | 0.768 | 0.905 | 0.75 | 0.4 | O 92%; bends BO₃ groups |
| 568.2 | A | 0.342 | 0.185 | 16.7 | 16.1 | 0.03 | 6.6 | O 91%; bends BO₃ groups |
| 580.7 | A | 0.265 | 0.540 | 15.7 | 16.6 | 0.11 | 6.6 | O 91%; bends BO₃ groups |
| 585.5 | A | 0.0690 | 0.399 | 5.90 | 9.42 | 0.25 | 3.7 | O 90%; bends BO₃ groups |
| 586.4 | A | 0.618 | 0.429 | 30.8 | 25.8 | 0.04 | 10.2 | O 89%; bends BO₃ groups |
| 594.5 | A | 0.570 | 0.317 | 27.9 | 28.7 | 0.04 | 11.1 | O 89%; bends BO₃ groups |
| 648.8 | A | 1.58 | 2.37 | 87.8 | 84.0 | 0.09 | 29.1 | O 90%; bends BO₃ groups |
| 656.2 | A | 0.488 | 6.82 | 69.7 | 52.9 | 0.42 | 18.0 | O 80%, B 19%; bends BO₃ groups |
| 660.0 | A | 0 | 1.43 | 10.0 | 16.7 | 0.75 | 5.7 | O 64%, B 36%; bends BO₃ groups |
| 662.3 | A | 0 | 2.74 | 19.2 | 23.8 | 0.75 | 8.0 | O 83%, B 16%; bends BO₃ groups |
| 669.6 | A | 1.99 | 2.19 | 105 | 81.4 | 0.07 | 27.1 | O 71%, B 28%; bends BO₃ groups |
| 670.2 | A | 0.0071 | 1.85 | 13.3 | 41.1 | 0.72 | 13.7 | O 74%, B 25%; bends BO₃ groups |
| 679.6 | A | 0.102 | 0.853 | 10.5 | 17.0 | 0.32 | 5.6 | B 59%, O 40%; bends BO₃ groups |
| 687.9 | A | 0.0551 | 0.753 | 7.75 | 7.58 | 0.41 | 2.4 | O 76%, B 22%; bends BO₃ groups |
| 695.2 | A | 0.0030 | 0.273 | 2.04 | 5.66 | 0.67 | 1.8 | B 70%, O 29%; bends BO₃ groups |
| 702.7 | A | 0.140 | 0.266 | 8.17 | 9.22 | 0.11 | 2.9 | B 66%, O 34%; bends BO₃ groups |
| 706.1 | A | 0.0160 | 1.86 | 13.7 | 16.6 | 0.68 | 5.2 | B 51%, O 48%; bends BO₃ groups |
| 711.7 | A | 0.396 | 0.982 | 24.7 | 21.7 | 0.14 | 6.7 | O 53%, B 46%; bends BO₃ groups |
| 714.5 | A | 0.0488 | 0.311 | 4.37 | 10.5 | 0.27 | 3.2 | O 53%, B 46%; bends BO₃ groups |
| 723.6 | A | 1.80 | 1.19 | 89.5 | 51.5 | 0.04 | 15.5 | O 56%, B 44%; bends BO₃ groups |
| 725.3 | A | 0.255 | 1.38 | 21.1 | 27.5 | 0.24 | 8.2 | B 55%, O 45%; bends BO₃ groups |
| 732.6 | A | 0.399 | 0.299 | 20.0 | 27.9 | 0.05 | 8.3 | B 64%, O 35%; bends BO₃ groups |
| 925.4 | A | 0.123 | 0.371 | 8.13 | 8.05 | 0.16 | 1.8 | O 97%; stretches B–O symmetrically |
| 930.2 | A | 0.0858 | 0.106 | 4.60 | 4.48 | 0.07 | 1.0 | O 98%; stretches B–O symmetrically |
| 933.7 | A | 0.0390 | 0.891 | 7.99 | 8.25 | 0.50 | 1.8 | O 98%; stretches B–O symmetrically |
| 936.9 | A | 0.172 | 0.769 | 13.1 | 13.6 | 0.21 | 3.0 | O 97%; stretches B–O symmetrically |
| 937.9 | A | 0.117 | 0.895 | 11.5 | 11.7 | 0.30 | 2.5 | O 98%; stretches B–O symmetrically |
| 943.2 | A | 0.0086 | 0.370 | 2.98 | 3.26 | 0.59 | 0.7 | O 98%; stretches B–O symmetrically |
| 956.4 | A | 0.0124 | 2.34 | 17.0 | 17.0 | 0.71 | 3.6 | O 98%; stretches B–O symmetrically |
| 973.4 | A | 0 | 0.970 | 6.79 | 6.75 | 0.75 | 1.4 | O 98%; stretches B–O symmetrically |
| 1125.2 | A | 0.0269 | 8.94 | 63.8 | 47.9 | 0.73 | 8.3 | B 75%, O 25%; stretches B–O out of phase |
| 1154.4 | A | 0.0039 | 9.34 | 65.6 | 56.7 | 0.75 | 9.4 | B 75%, O 25%; stretches B–O out of phase |
| 1162.4 | A | 0.322 | 0.348 | 16.9 | 20.1 | 0.07 | 3.3 | B 73%, O 27%; stretches B–O out of phase |
| 1174.3 | A | 0.254 | 0.121 | 12.3 | 17.7 | 0.03 | 2.9 | B 72%, O 28%; stretches B–O out of phase |
| 1191.6 | A | 0.170 | 5.64 | 47.1 | 29.1 | 0.56 | 4.7 | B 72%, O 28%; stretches B–O out of phase |
| 1201.8 | A | 0.0059 | 6.46 | 45.5 | 46.8 | 0.74 | 7.4 | B 73%, O 27%; stretches B–O out of phase |
| 1223.2 | A | 0.320 | 4.69 | 47.3 | 45.5 | 0.42 | 7.0 | B 73%, O 27%; stretches B–O out of phase |
| 1243.3 | A | 0.189 | 2.19 | 23.9 | 15.3 | 0.38 | 2.3 | B 72%, O 28%; stretches B–O out of phase |
| 1316.0 | A | 0.0230 | 5.52 | 39.7 | 29.4 | 0.72 | 4.1 | B 73%, O 27%; stretches B–O out of phase |
| 1323.8 | A | 0.110 | 5.28 | 41.9 | 31.8 | 0.61 | 4.4 | B 73%, O 27%; stretches B–O out of phase |
| 1333.9 | A | 0.318 | 11.6 | 95.2 | 35.5 | 0.57 | 4.9 | B 73%, O 27%; stretches B–O out of phase |
| 1354.1 | A | 0.0088 | 11.9 | 83.4 | 64.0 | 0.74 | 8.7 | B 73%, O 27%; stretches B–O out of phase |
| 1366.2 | A | 1.51 | 4.58 | 100.0 | 51.8 | 0.16 | 6.9 | B 73%, O 27%; stretches B–O out of phase |
| 1379.1 | A | 0.0175 | 1.10 | 8.51 | 15.5 | 0.64 | 2.1 | B 73%, O 27%; stretches B–O out of phase |
| 1394.3 | A | 2.95 | 7.01 | 182 | 174 | 0.13 | 22.6 | B 72%, O 28%; stretches B–O out of phase |
| 1429.3 | A | 0.356 | 3.95 | 43.7 | 52.1 | 0.37 | 6.6 | B 72%, O 28%; stretches B–O out of phase |

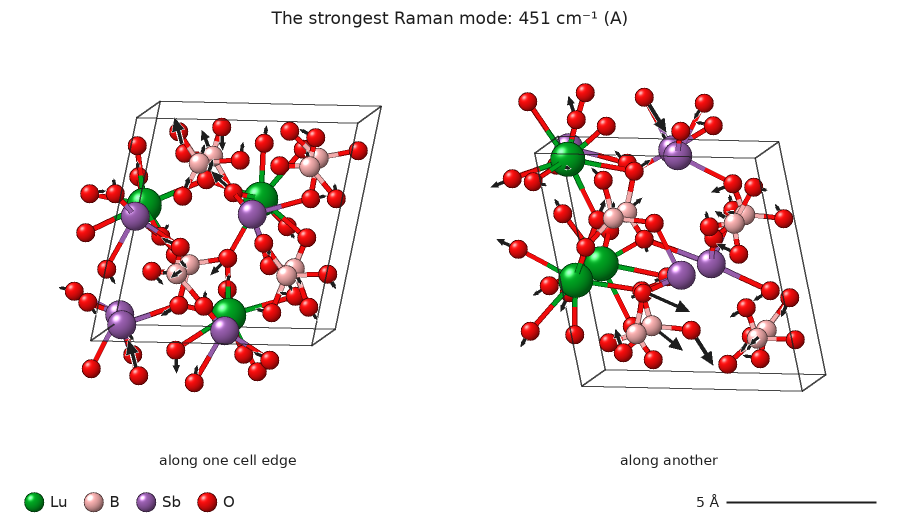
The strongest Raman mode of polymorph S11 of Lu3B8Sb5O24, at 451 cm⁻¹ (A). Its kinetic energy and motion: O 77%, B 16%. The arrows give the atoms' displacements, much enlarged and seen along two edges of the cell. Those under 15% of the largest are left out.

With each line a Lorentzian of 6 cm⁻¹, an assumed width, the spectrum's peaks are as follows, in % of the tallest.

| cm⁻¹ | Height |
| --- | --- |
| 48 | 15.9 |
| 64 | 37.5 |
| 76 | 34.1 |
| 81 | 40.2 |
| 96 | 20.6 |
| 103 | 24.8 |
| 117 | 71.6 |
| 130 | 100.0 |
| 152 | 31.9 |
| 161 | 24.0 |
| 165 | 24.2 |
| 170 | 19.6 |
| 177 | 24.7 |
| 190 | 19.3 |
| 195 | 22.1 |
| 199 | 24.0 |
| 206 | 38.9 |
| 216 | 20.5 |
| 232 | 35.3 |
| 239 | 30.2 |
| 248 | 31.9 |
| 257 | 29.4 |
| 273 | 24.2 |
| 284 | 43.1 |
| 289 | 30.6 |
| 305 | 18.5 |
| 316 | 8.9 |
| 338 | 45.1 |
| 362 | 23.7 |
| 369 | 17.7 |
| 390 | 13.0 |
| 402 | 37.7 |
| 431 | 34.8 |
| 451 | 91.8 |
| 466 | 51.3 |
| 498 | 5.6 |
| 547 | 12.5 |
| 562 | 9.5 |
| 568 | 8.1 |
| 586 | 14.5 |
| 594 | 11.4 |
| 649 | 28.1 |
| 656 | 23.6 |
| 670 | 37.0 |
| 679 | 9.2 |
| 688 | 4.8 |
| 695 | 3.9 |
| 706 | 8.2 |
| 712 | 10.1 |
| 724 | 20.4 |
| 732 | 9.8 |
| 926 | 2.3 |
| 937 | 5.6 |
| 956 | 3.3 |
| 974 | 1.4 |
| 1125 | 7.1 |
| 1154 | 8.4 |
| 1162 | 4.1 |
| 1174 | 3.0 |
| 1192 | 4.7 |
| 1202 | 6.7 |
| 1223 | 6.2 |
| 1243 | 2.2 |
| 1316 | 4.2 |
| 1324 | 4.7 |
| 1334 | 4.8 |
| 1354 | 7.9 |
| 1366 | 6.6 |
| 1379 | 2.9 |
| 1394 | 19.2 |
| 1429 | 5.7 |

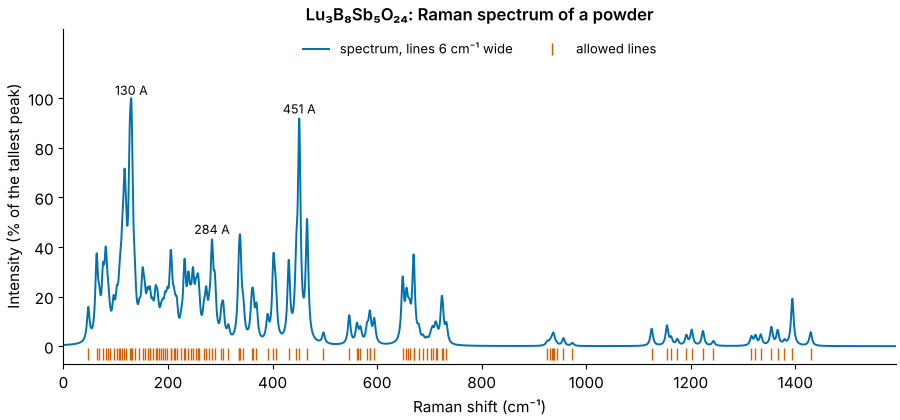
The Stokes Raman spectrum of a powder of polymorph S11 of Lu3B8Sb5O24, for a laser at 532 nm and 300 K, with resonance left out, with an assumed width of 6 cm⁻¹. The ticks mark every real line that symmetry allows.

## Error bars

The program's estimate of 0.155 Å² is 1% of the largest slope, 14.9 Å². An area goes as a slope's square, so the strongest lines' areas are within about 3%, and weak lines' less well.

The error bars are numerical, and rounded up. They leave out the functional's own error, which is usually the larger, and all effects of temperature.

```
Our DFT code, r²SCAN, the Raman tensors by third-order perturbation theory: 40 atoms (P1 at rest), 2×2×2 k-points, 500 eV, 18 s on one NVIDIA H100 GPU
```

## Limits

The polarisability is the static one. Widths are assumed, and overtones and longitudinal lines are left out.
